# Charges and bonding: Sn2B2OF8, polymorph S4

The nominal charges in Sn2B2OF8 are Sn +2, B +3, O -2 and F -1.

It is one ordered structure, in space group P1.

Bader's analysis divides space at the surfaces across which the electron density has no gradient, so that each nucleus has a basin. The basins were found in the density of all electrons, rebuilt from the projector-augmented waves, with the weights of Yu and Trinkle in critic2. The smooth valence density was then added up in them, since a grid can't resolve the cusps at the nuclei.

The cell has 26 atoms, and these vectors in Å, which fix the axes x, y and z and all fractional coordinates: a₁ = (4.5357, 0.0122, 0.0642); a₂ = (2.2192, 6.3084, -0.0169); a₃ = (0.9293, 0.2559, 11.4587). The density is that of r²SCAN+rVV10 in VASP at 600 eV, on a 6×4×2 mesh of k-points, and is tabulated on a grid of 72×96×180 points.

```
       N       E                     dE             d eps       ncg     rms          rms(c)
DAV:   1    -0.254262151486E+03   -0.25426E+03   -0.51438E+00 11792   0.265E+01    0.157E+00
DAV:   2    -0.254330760122E+03   -0.68609E-01   -0.89689E-01 13352   0.883E+00    0.114E+00
DAV:   3    -0.254342265829E+03   -0.11506E-01   -0.19029E-01 13328   0.393E+00    0.615E-01
DAV:   4    -0.254346969688E+03   -0.47039E-02   -0.16918E-02 13432   0.119E+00    0.414E-01
DAV:   5    -0.254348018165E+03   -0.10485E-02   -0.11358E-02 13104   0.981E-01    0.649E-02
DAV:   6    -0.254348081514E+03   -0.63349E-04   -0.15371E-03 13408   0.275E-01    0.369E-02
DAV:   7    -0.254348122490E+03   -0.40976E-04   -0.36518E-04 10760   0.183E-01    0.191E-02
DAV:   8    -0.254348114813E+03    0.76772E-05   -0.87794E-05  7088   0.819E-02    0.860E-03
DAV:   9    -0.254348104189E+03    0.10624E-04   -0.23729E-05  6184   0.715E-02    0.314E-03
DAV:  10    -0.254348104249E+03   -0.60631E-07   -0.68602E-06  4728   0.500E-02
   1 F= -.25434810E+03 E0= -.25434810E+03  d E =-.146648E-22
```

This is critic2's table, with the atoms in order of atomic number. Volumes are in bohr³, each of 0.14818 Å³. The last column has the valence electrons in each basin, and the columns cp, ncp and mult, which label the sites, aren't used. Nor are Pop and Lap, the sums of the whole density and its Laplacian, which the cusps spoil.

```
* Integrated atomic properties
# Integrable properties 1 to 4
# Id   cp   ncp   Name  Z   mult     Volume            Pop             Lap          electrons
  1    1    1      B    5   --   7.13452947E+00  2.50017703E+00  6.81006478E-02  5.11781734E-01
  2    2    2      B    5   --   7.22945663E+00  2.50422722E+00  3.17794845E-01  5.12503247E-01
  3    3    3      B    5   --   7.13515300E+00  2.50273811E+00  1.02322706E-01  5.11684876E-01
  4    4    4      B    5   --   7.25193240E+00  2.50401623E+00  5.87135055E-01  5.12695970E-01
  5    5    5      O    8   --   8.66751502E+01  9.57116136E+00  6.34333776E-03  7.57554483E+00
  6    6    6      O    8   --   8.66795614E+01  9.57680116E+00 -1.91503832E-01  7.57561086E+00
  7    7    7      F    9   --   9.46057451E+01  9.87003859E+00 -1.08627535E-01  7.86223307E+00
  8    8    8      F    9   --   8.90445739E+01  9.96700978E+00 -1.88904771E-01  7.85086967E+00
  9    9    9      F    9   --   8.37898565E+01  9.75587143E+00  1.03939917E+00  7.78031085E+00
  10   10   10     F    9   --   8.86065218E+01  9.79552028E+00  1.73599206E-01  7.78454594E+00
  11   11   11     F    9   --   9.56476883E+01  9.84373106E+00 -1.24250980E-01  7.86250514E+00
  12   12   12     F    9   --   9.41445132E+01  9.84810953E+00  1.53449439E-01  7.86128682E+00
  13   13   13     F    9   --   8.49963087E+01  1.00417625E+01  8.68685636E-01  7.85765705E+00
  14   14   14     F    9   --   9.36542447E+01  9.85168034E+00 -1.17018358E-01  7.84960606E+00
  15   15   15     F    9   --   9.45564465E+01  1.00073929E+01 -3.60882972E-01  7.86126246E+00
  16   16   16     F    9   --   9.11295909E+01  9.93556462E+00  7.82166809E-02  7.85650297E+00
  17   17   17     F    9   --   8.34172025E+01  9.78757066E+00 -5.78130023E-01  7.78257443E+00
  18   18   18     F    9   --   8.78689696E+01  9.72731991E+00  3.19204859E-01  7.78110051E+00
  19   19   19     F    9   --   9.57432349E+01  9.91471085E+00 -8.24175045E-01  7.86064278E+00
  20   20   20     F    9   --   9.34452646E+01  9.86051149E+00  1.18773461E-01  7.86183886E+00
  21   21   21     F    9   --   8.42082503E+01  9.83728509E+00 -1.32658759E-01  7.85104007E+00
  22   22   22     F    9   --   9.28511790E+01  9.82220934E+00 -1.73825581E-01  7.84896651E+00
  23   23   23     Sn   50  --   1.44162855E+02  4.68911282E+01 -7.63869576E-01  1.23759762E+01
  24   24   24     Sn   50  --   1.34195284E+02  5.09217485E+01 -1.11225161E+00  1.23162204E+01
  25   25   25     Sn   50  --   1.44397062E+02  4.67133211E+01 -1.41349243E-01  1.23761672E+01
  26   26   26     Sn   50  --   1.35750267E+02  4.86095474E+01  9.84423242E-01  1.23188770E+01
------------------------------------------------------------------------------------------------
  Sum                            2.20832084E+03  3.80161155E+02  5.27022870E-12  1.92000005E+02
```

critic2 took 4.4 s, reading the grids included, with 16 threads (AMD EPYC).

The basins hold 192.000 of the cell's 192 valence electrons, and fill 327.24 of its 327.24 Å³. An atom's charge is the valence count that the calculation gives it, less the electrons N in its basin. Its radius is that of a sphere of the basin's volume.

| Site | Atoms | Fractional position | Valence | N | Charge (e) | Volume (Å³) | Radius (Å) |
| --- | --- | --- | --- | --- | --- | --- | --- |
| Sn1 | 1 | 0.737 0.592 0.625 | 14 | 12.376 | +1.624 | 21.36 | 1.72 |
| Sn2 | 1 | 0.099 0.926 0.810 | 14 | 12.316 | +1.684 | 19.89 | 1.68 |
| Sn3 | 1 | 0.732 0.090 0.123 | 14 | 12.376 | +1.624 | 21.40 | 1.72 |
| Sn4 | 1 | 0.038 0.418 0.310 | 14 | 12.319 | +1.681 | 20.12 | 1.69 |
| B1 | 1 | 0.544 0.109 0.587 | 3 | 0.512 | +2.488 | 1.06 | 0.63 |
| B2 | 1 | 0.439 0.395 0.924 | 3 | 0.512 | +2.487 | 1.07 | 0.63 |
| B3 | 1 | 0.537 0.609 0.088 | 3 | 0.512 | +2.488 | 1.06 | 0.63 |
| B4 | 1 | 0.442 0.893 0.424 | 3 | 0.513 | +2.487 | 1.07 | 0.64 |
| O1 | 1 | 0.560 0.914 0.535 | 6 | 7.575 | -1.575 | 12.84 | 1.45 |
| O2 | 1 | 0.555 0.414 0.035 | 6 | 7.576 | -1.576 | 12.84 | 1.45 |
| F1 | 1 | 0.667 0.383 0.829 | 7 | 7.862 | -0.862 | 14.02 | 1.50 |
| F2 | 1 | 0.309 0.165 0.684 | 7 | 7.851 | -0.851 | 13.20 | 1.47 |
| F3 | 1 | 0.631 0.795 0.772 | 7 | 7.780 | -0.780 | 12.42 | 1.44 |
| F4 | 1 | 0.223 0.688 0.675 | 7 | 7.785 | -0.785 | 13.13 | 1.46 |
| F5 | 1 | 0.376 0.201 0.930 | 7 | 7.862 | -0.862 | 14.17 | 1.50 |
| F6 | 1 | 0.481 0.281 0.509 | 7 | 7.861 | -0.861 | 13.95 | 1.49 |
| F7 | 1 | 0.832 0.083 0.634 | 7 | 7.858 | -0.858 | 12.60 | 1.44 |
| F8 | 1 | 0.165 0.564 0.903 | 7 | 7.850 | -0.850 | 13.88 | 1.49 |
| F9 | 1 | 0.666 0.886 0.329 | 7 | 7.861 | -0.861 | 14.01 | 1.50 |
| F10 | 1 | 0.308 0.664 0.184 | 7 | 7.856 | -0.856 | 13.50 | 1.48 |
| F11 | 1 | 0.656 0.291 0.270 | 7 | 7.783 | -0.783 | 12.36 | 1.43 |
| F12 | 1 | 0.231 0.183 0.176 | 7 | 7.781 | -0.781 | 13.02 | 1.46 |
| F13 | 1 | 0.388 0.697 0.430 | 7 | 7.861 | -0.861 | 14.19 | 1.50 |
| F14 | 1 | 0.480 0.780 0.010 | 7 | 7.862 | -0.862 | 13.85 | 1.49 |
| F15 | 1 | 0.832 0.580 0.134 | 7 | 7.851 | -0.851 | 12.48 | 1.44 |
| F16 | 1 | 0.162 0.059 0.405 | 7 | 7.849 | -0.849 | 13.76 | 1.49 |

For an error bar the charges were found again in r²SCAN with lighter settings: 500 eV, a 2×2×1 mesh, a grid of 54×80×144 points and no rVV10.

```
* Integrated atomic properties
# Integrable properties 1 to 4
# Id   cp   ncp   Name  Z   mult     Volume            Pop             Lap          electrons
  1    1    1      B    5   --   7.31447969E+00  2.50608123E+00 -1.05462218E-01  5.24220670E-01
  2    2    2      B    5   --   7.37934948E+00  2.51094005E+00  4.63832984E-01  5.23503991E-01
  3    3    3      B    5   --   7.32024844E+00  2.51739947E+00 -1.25994143E-01  5.24379736E-01
  4    4    4      B    5   --   7.40571974E+00  2.51780078E+00 -2.17652452E-01  5.23953907E-01
  5    5    5      O    8   --   8.68870046E+01  9.66461891E+00  2.22287779E-01  7.57024601E+00
  6    6    6      O    8   --   8.68924757E+01  9.98655413E+00  2.88746313E-01  7.57047471E+00
  7    7    7      F    9   --   9.45653268E+01  9.77202937E+00  1.84271903E-01  7.85848347E+00
  8    8    8      F    9   --   8.89640177E+01  9.77367804E+00 -3.82575342E-01  7.84765568E+00
  9    9    9      F    9   --   8.35256152E+01  9.79142899E+00  2.00510031E-01  7.77843535E+00
  10   10   10     F    9   --   8.83370744E+01  1.01530107E+01  1.57506029E+00  7.78303941E+00
  11   11   11     F    9   --   9.57660889E+01  9.93280513E+00 -3.97259344E-01  7.86066369E+00
  12   12   12     F    9   --   9.43475046E+01  9.77337642E+00  1.43437591E-01  7.85927266E+00
  13   13   13     F    9   --   8.47229042E+01  9.81390144E+00  9.51793225E-01  7.85280084E+00
  14   14   14     F    9   --   9.35912081E+01  1.04224247E+01 -2.38892996E-01  7.84671516E+00
  15   15   15     F    9   --   9.45454530E+01  9.95128210E+00  1.11710199E-01  7.85770318E+00
  16   16   16     F    9   --   9.10136417E+01  9.76130367E+00 -2.98185894E-01  7.85249311E+00
  17   17   17     F    9   --   8.31751632E+01  9.71021376E+00 -5.40680338E-01  7.78090917E+00
  18   18   18     F    9   --   8.75526800E+01  9.65184548E+00  8.13757233E-01  7.77910698E+00
  19   19   19     F    9   --   9.58495708E+01  1.00155259E+01  4.08978972E-01  7.85858825E+00
  20   20   20     F    9   --   9.36463628E+01  9.76311438E+00  6.28401580E-02  7.85983791E+00
  21   21   21     F    9   --   8.39569786E+01  9.77715326E+00  8.33674556E-01  7.84683217E+00
  22   22   22     F    9   --   9.27624041E+01  9.79886808E+00 -1.72150749E-01  7.84611496E+00
  23   23   23     Sn   50  --   1.44186160E+02  4.77917253E+01 -2.11061532E+00  1.23775208E+01
  24   24   24     Sn   50  --   1.34311793E+02  4.62209277E+01 -4.89664917E-01  1.23182428E+01
  25   25   25     Sn   50  --   1.44435637E+02  4.59566532E+01 -1.41894011E+00  1.23779294E+01
  26   26   26     Sn   50  --   1.35865980E+02  4.61276323E+01  2.37172590E-01  1.23208750E+01
------------------------------------------------------------------------------------------------
  Sum                            2.20832084E+03  3.73662294E+02  2.45720111E-13  1.91999999E+02
```

critic2 took 1.8 s, reading the grids included, with 16 threads (AMD EPYC).

Then they were found with those settings in the hybrid HSE06.

```
       N       E                     dE             d eps       ncg     rms          rms(c)
DAV:   1    -0.182666806763E+03   -0.18267E+03   -0.47566E+00  1444   0.114E+01    0.998E-01
DAV:   2    -0.182742363971E+03   -0.75557E-01   -0.53316E-01  1732   0.598E+00    0.920E-01
DAV:   3    -0.182746237657E+03   -0.38737E-02   -0.24601E-02  1484   0.118E+00    0.716E-01
DAV:   4    -0.182748098328E+03   -0.18607E-02   -0.61466E-03  1212   0.607E-01    0.524E-01
DAV:   5    -0.182749624263E+03   -0.15259E-02   -0.17928E-03   796   0.496E-01    0.389E-01
DAV:   6    -0.182750623053E+03   -0.99879E-03   -0.11437E-03   580   0.499E-01    0.289E-01
DAV:   7    -0.182751258578E+03   -0.63552E-03   -0.13166E-03   592   0.526E-01    0.215E-01
DAV:   8    -0.182751692747E+03   -0.43417E-03   -0.11372E-03   540   0.487E-01    0.163E-01
DAV:   9    -0.182751995107E+03   -0.30236E-03   -0.79717E-04   556   0.515E-01    0.122E-01
DAV:  10    -0.182752190614E+03   -0.19551E-03   -0.58379E-04   496   0.449E-01    0.903E-02
DAV:  11    -0.182752341926E+03   -0.15131E-03   -0.63308E-04   512   0.476E-01    0.680E-02
DAV:  12    -0.182752447260E+03   -0.10533E-03   -0.48714E-04   496   0.402E-01    0.509E-02
DAV:  13    -0.182752527791E+03   -0.80531E-04   -0.42074E-04   496   0.428E-01    0.389E-02
DAV:  14    -0.182752590590E+03   -0.62800E-04   -0.37839E-04   496   0.353E-01
   1 F= -.18275259E+03 E0= -.18275259E+03  d E =-.298192E-28
```

```
* Integrated atomic properties
# Integrable properties 1 to 4
# Id   cp   ncp   Name  Z   mult     Volume            Pop             Lap          electrons
  1    1    1      B    5   --   7.52456095E+00  2.52481840E+00 -1.06389273E-01  5.42865187E-01
  2    2    2      B    5   --   7.59010756E+00  2.52970662E+00  4.68018181E-01  5.42168685E-01
  3    3    3      B    5   --   7.53035183E+00  2.53612239E+00 -1.30943812E-01  5.43005302E-01
  4    4    4      B    5   --   7.61651563E+00  2.53654679E+00 -2.36728819E-01  5.42596212E-01
  5    5    5      O    8   --   8.67481211E+01  9.65645297E+00  2.07109389E-01  7.56199319E+00
  6    6    6      O    8   --   8.67518189E+01  9.97823354E+00  2.74591841E-01  7.56221933E+00
  7    7    7      F    9   --   9.47111162E+01  9.77259662E+00  1.51726925E-01  7.85895620E+00
  8    8    8      F    9   --   8.90870421E+01  9.77450208E+00 -3.42230225E-01  7.84838128E+00
  9    9    9      F    9   --   8.37780795E+01  9.80265462E+00  1.16846307E-01  7.78951688E+00
  10   10   10     F    9   --   8.86597571E+01  1.01645495E+01  1.38757432E+00  7.79461909E+00
  11   11   11     F    9   --   9.58988040E+01  9.93367935E+00 -3.68343430E-01  7.86150843E+00
  12   12   12     F    9   --   9.44392620E+01  9.77384551E+00  1.23848550E-01  7.85964570E+00
  13   13   13     F    9   --   8.47740432E+01  9.81394706E+00  8.19259135E-01  7.85271985E+00
  14   14   14     F    9   --   9.36825521E+01  1.04219094E+01 -2.54369712E-01  7.84628607E+00
  15   15   15     F    9   --   9.46834012E+01  9.95177884E+00  1.10423639E-01  7.85816293E+00
  16   16   16     F    9   --   9.11402703E+01  9.76169684E+00 -2.91250023E-01  7.85277184E+00
  17   17   17     F    9   --   8.34121136E+01  9.72136779E+00 -6.12957470E-01  7.79187868E+00
  18   18   18     F    9   --   8.78630365E+01  9.66292888E+00  7.95945910E-01  7.79004224E+00
  19   19   19     F    9   --   9.59984254E+01  1.00165300E+01  4.14706960E-01  7.85956677E+00
  20   20   20     F    9   --   9.37351536E+01  9.76380225E+00  6.28417525E-02  7.86042401E+00
  21   21   21     F    9   --   8.40194704E+01  9.77752740E+00  7.33290218E-01  7.84707235E+00
  22   22   22     F    9   --   9.28445860E+01  9.79856769E+00 -1.70246843E-01  7.84566949E+00
  23   23   23     Sn   50  --   1.43471466E+02  4.77652196E+01 -1.81709777E+00  1.23515862E+01
  24   24   24     Sn   50  --   1.33534014E+02  4.61926899E+01 -3.83113682E-01  1.22905963E+01
  25   25   25     Sn   50  --   1.43738463E+02  4.59304551E+01 -1.28082108E+00  1.23523061E+01
  26   26   26     Sn   50  --   1.35088310E+02  4.60996007E+01  3.28309009E-01  1.22934407E+01
------------------------------------------------------------------------------------------------
  Sum                            2.20832084E+03  3.73661730E+02 -1.10211840E-12  1.91999999E+02
```

The error bar is the root of the sum of the squares of the two changes in each element's mean. It covers the settings and the choice between these two functionals, and not the choice of how to divide space.

| Element | First run (e) | Lighter settings (e) | HSE06 (e) | ± |
| --- | --- | --- | --- | --- |
| Sn | +1.653 | +1.651 | +1.678 | 0.027 |
| B | +2.488 | +2.476 | +2.457 | 0.022 |
| O | -1.576 | -1.570 | -1.562 | 0.010 |
| F | -0.838 | -0.836 | -0.839 | 0.004 |

Hirshfeld's rule divides space otherwise. It shares the density at each point among the atoms in proportion to their free, neutral densities, and usually gives smaller charges. Here it was applied to the smooth valence density of the first run.

```
* Integrated atomic properties
# Integrable properties 1 to 4
# Id   cp   ncp   Name  Z   mult     Volume            Pop             Lap          electrons
  1    1    1      B    5   --   6.99496230E+01  4.73786039E+00  6.48045141E+00  2.77044917E+00
  2    2    2      B    5   --   7.33080880E+01  4.74112440E+00  6.44139980E+00  2.77023526E+00
  3    3    3      B    5   --   7.00056336E+01  4.74080793E+00  6.45854159E+00  2.77069661E+00
  4    4    4      B    5   --   7.33110866E+01  4.73953787E+00  6.45512265E+00  2.76896606E+00
  5    5    5      O    8   --   5.22158047E+01  8.24294029E+00 -2.88390972E+00  6.23620898E+00
  6    6    6      O    8   --   5.22920942E+01  8.24942450E+00 -2.88091965E+00  6.23708462E+00
  7    7    7      F    9   --   6.49854829E+01  9.17439201E+00 -2.43358572E+00  7.16109116E+00
  8    8    8      F    9   --   6.17860236E+01  9.27141721E+00 -2.48826074E+00  7.14998342E+00
  9    9    9      F    9   --   5.82674240E+01  9.19530304E+00 -2.29233694E+00  7.21687804E+00
  10   10   10     F    9   --   5.98606822E+01  9.22940744E+00 -2.31365955E+00  7.21555301E+00
  11   11   11     F    9   --   6.53386435E+01  9.14743080E+00 -2.42344637E+00  7.16077841E+00
  12   12   12     F    9   --   6.52123059E+01  9.15285945E+00 -2.37261054E+00  7.16008026E+00
  13   13   13     F    9   --   5.93284870E+01  9.33418365E+00 -2.52588666E+00  7.14433973E+00
  14   14   14     F    9   --   6.49833668E+01  9.15100128E+00 -2.44769463E+00  7.14301733E+00
  15   15   15     F    9   --   6.49895734E+01  9.31171081E+00 -2.44806046E+00  7.16010514E+00
  16   16   16     F    9   --   6.35432498E+01  9.24457264E+00 -2.41496145E+00  7.15991500E+00
  17   17   17     F    9   --   5.78527798E+01  9.22546243E+00 -2.30341754E+00  7.21757890E+00
  18   18   18     F    9   --   5.94223179E+01  9.15804132E+00 -2.32917096E+00  7.20865503E+00
  19   19   19     F    9   --   6.60573397E+01  9.22063055E+00 -2.40555726E+00  7.16105700E+00
  20   20   20     F    9   --   6.45305130E+01  9.16224108E+00 -2.40498011E+00  7.15771987E+00
  21   21   21     F    9   --   5.87620150E+01  9.12872281E+00 -2.53756645E+00  7.13697480E+00
  22   22   22     F    9   --   6.41763351E+01  9.11935041E+00 -2.46542836E+00  7.14025518E+00
  23   23   23     Sn   50  --   2.08351883E+02  4.79632345E+01  4.40520351E+00  1.34528891E+01
  24   24   24     Sn   50  --   1.99895930E+02  5.20258764E+01  4.87721745E+00  1.34244611E+01
  25   25   25     Sn   50  --   2.08416978E+02  4.77871621E+01  4.41880453E+00  1.34549716E+01
  26   26   26     Sn   50  --   2.01477182E+02  4.97064594E+01  4.83471217E+00  1.34200606E+01
------------------------------------------------------------------------------------------------
  Sum                            2.20832084E+03  3.80161155E+02 -1.14799725E-10  1.92000005E+02
```

critic2 took 10.8 s, reading the grids included, with 16 threads (AMD EPYC).

| Element | Valence | Mean N | Hirshfeld charge (e) | Bader charge (e) |
| --- | --- | --- | --- | --- |
| Sn | 14 | 13.438 | +0.562 | +1.653 |
| B | 3 | 2.770 | +0.230 | +2.488 |
| O | 6 | 6.237 | -0.237 | -1.576 |
| F | 7 | 7.168 | -0.168 | -0.838 |

The nominal charges are oxidation states that were assumed with the composition, and not calculated, so they need not be this structure's. Against them the mean Bader charges are Sn +1.65 for +2 (83%), B +2.49 for +3 (83%), O -1.58 for -2 (79%) and F -0.84 for -1 (84%).

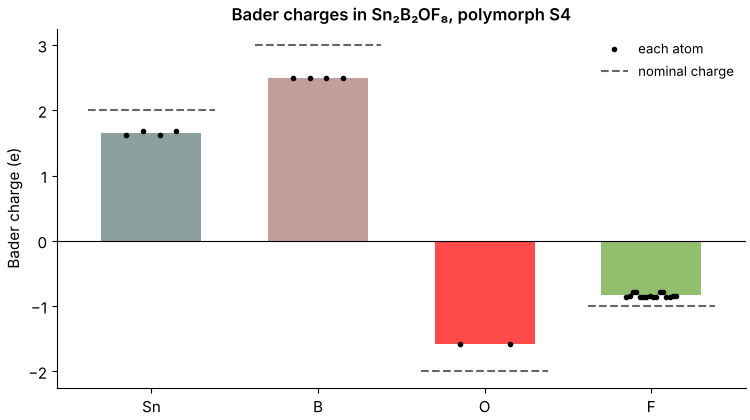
The Bader charge of each atom (dots) and each element's mean (bars), with the assumed nominal charges (dashed).

Neighbours are pairs with no third atom in the sphere that they span, and within 1.2 times either atom's nearest distance, with each distance scaled by the two covalent radii. A contact with under a fifth of the density of the densest one between the same elements is left out, as is one whose line dips twice. Along each pair's straight line the density of all electrons was interpolated, and its least value found. That lies close to the bond critical point of an unbent bond. It is low where closed shells touch, and higher where electrons are shared. Its place divides the distance into two radii.

| Pair | Distance (Å) | In the cell | Least density (e/Å³) | First radius (Å) | Second radius (Å) |
| --- | --- | --- | --- | --- | --- |
| B1–O1 | 1.441 | 1 | 1.185 | 0.46 | 0.98 |
| B3–O2 | 1.441 | 1 | 1.186 | 0.46 | 0.98 |
| B2–O2 | 1.453 | 1 | 1.148 | 0.46 | 0.99 |
| B4–O1 | 1.454 | 1 | 1.144 | 0.47 | 0.99 |
| B1–F6 | 1.389 | 1 | 1.189 | 0.46 | 0.93 |
| B3–F14 | 1.394 | 1 | 1.168 | 0.46 | 0.93 |
| B2–F8 | 1.404 | 1 | 1.130 | 0.46 | 0.94 |
| B4–F16 | 1.408 | 1 | 1.111 | 0.46 | 0.94 |
| B3–F10 | 1.410 | 1 | 1.118 | 0.47 | 0.94 |
| B4–F13 | 1.410 | 1 | 1.119 | 0.47 | 0.94 |
| B2–F1 | 1.413 | 1 | 1.106 | 0.47 | 0.95 |
| B2–F5 | 1.414 | 1 | 1.103 | 0.47 | 0.95 |
| B4–F9 | 1.414 | 1 | 1.103 | 0.47 | 0.95 |
| B1–F7 | 1.416 | 1 | 1.084 | 0.47 | 0.95 |
| B1–F2 | 1.434 | 1 | 1.038 | 0.47 | 0.96 |
| B3–F15 | 1.436 | 1 | 1.022 | 0.47 | 0.96 |
| Sn1–O1 | 2.269 | 1 | 0.423 | 1.16 | 1.11 |
| Sn3–O2 | 2.269 | 1 | 0.423 | 1.16 | 1.11 |
| Sn1–F3 | 2.135 | 1 | 0.499 | 1.09 | 1.05 |
| Sn3–F11 | 2.144 | 1 | 0.487 | 1.09 | 1.05 |
| Sn4–F12 | 2.157 | 1 | 0.474 | 1.12 | 1.04 |
| Sn2–F4 | 2.172 | 1 | 0.461 | 1.11 | 1.06 |
| Sn3–F12 | 2.180 | 1 | 0.443 | 1.13 | 1.05 |
| Sn1–F4 | 2.228 | 1 | 0.399 | 1.14 | 1.09 |
| Sn4–F11 | 2.257 | 1 | 0.375 | 1.17 | 1.08 |
| Sn2–F3 | 2.279 | 1 | 0.360 | 1.19 | 1.09 |
| Sn4–F15 | 2.369 | 1 | 0.280 | 1.23 | 1.14 |
| Sn2–F7 | 2.465 | 1 | 0.225 | 1.28 | 1.18 |
| Sn2–F2 | 2.473 | 1 | 0.227 | 1.29 | 1.19 |
| Sn4–F16 | 2.497 | 1 | 0.212 | 1.30 | 1.20 |
| Sn2–F8 | 2.536 | 1 | 0.199 | 1.32 | 1.22 |

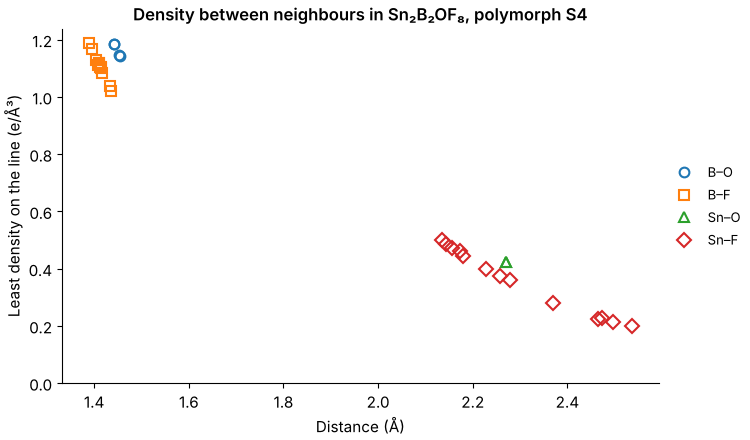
The least electron density on the straight line between each pair of neighbours, against their distance.

This is the density in e/Å³ along the densest contact of each pair of elements, against the share of the way from the first atom to the second.

| Share | B–O, 1.44 Å | B–F, 1.39 Å | Sn–O, 2.27 Å | Sn–F, 2.14 Å |
| --- | --- | --- | --- | --- |
| 0.15 | 9.92 | 11.3 | 27.9 | 30.4 |
| 0.20 | 3.37 | 3.85 | 16.8 | 19.5 |
| 0.25 | 1.62 | 1.76 | 7.79 | 9.93 |
| 0.30 | 1.21 | 1.24 | 3.35 | 4.51 |
| 0.35 | 1.21 | 1.21 | 1.51 | 2.07 |
| 0.40 | 1.33 | 1.34 | 0.779 | 1.05 |
| 0.45 | 1.53 | 1.59 | 0.501 | 0.636 |
| 0.50 | 1.81 | 1.94 | 0.423 | 0.505 |
| 0.55 | 2.19 | 2.44 | 0.46 | 0.532 |
| 0.60 | 2.7 | 3.15 | 0.601 | 0.695 |
| 0.65 | 3.4 | 4.17 | 0.891 | 1.06 |
| 0.70 | 4.3 | 5.6 | 1.42 | 1.75 |
| 0.75 | 5.39 | 7.48 | 2.33 | 3 |
| 0.80 | 6.7 | 9.75 | 3.79 | 5.18 |
| 0.85 | 10.2 | 13.8 | 5.84 | 8.56 |

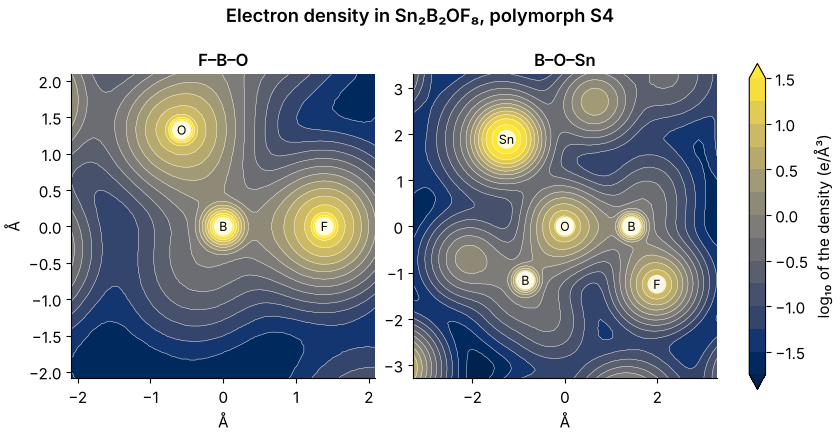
The density of all electrons in planes through F–B–O and B–O–Sn, with contours a quarter of a decade apart. Atoms within 0.35 Å of a plane are labelled.

The electron localisation function, ELF, is near 1 where electrons pair, 0.5 in a uniform gas, and near 0 between closed shells. It was found from the smooth valence orbitals on a grid of 28×40×70 points, so it is only qualitative near a nucleus, and means nothing inside the cores. These are its values along the same lines.

| Share | B–O | B–F | Sn–O | Sn–F |
| --- | --- | --- | --- | --- |
| 0.25 | 0.44 | 0.33 | 0.07 | 0.04 |
| 0.30 | 0.67 | 0.54 | 0.15 | 0.11 |
| 0.35 | 0.81 | 0.71 | 0.23 | 0.19 |
| 0.40 | 0.87 | 0.80 | 0.24 | 0.22 |
| 0.45 | 0.89 | 0.84 | 0.19 | 0.19 |
| 0.50 | 0.90 | 0.85 | 0.19 | 0.17 |
| 0.55 | 0.89 | 0.85 | 0.34 | 0.26 |
| 0.60 | 0.88 | 0.84 | 0.58 | 0.47 |
| 0.65 | 0.85 | 0.81 | 0.78 | 0.70 |
| 0.70 | 0.79 | 0.76 | 0.85 | 0.80 |
| 0.75 | 0.70 | 0.69 | 0.86 | 0.82 |

| Pair | Mean ELF where the density is least |
| --- | --- |
| B–O | 0.73 |
| B–F | 0.63 |
| Sn–O | 0.21 |
| Sn–F | 0.13 |

Only the outer shell of B counts in this ELF, which raises it beside that element even where a bond is ionic. A high value there doesn't show covalent bonding.

Its maxima above 0.6 that lie over 0.45 Å from every nucleus mark bonding pairs, lone pairs, or the closed outer shell of an anion or a cation. One this close to a heavy atom can lie inside its core. In a void with almost no density the function is unreliable. Those over 0.5 Å beyond the nearest atom's covalent radius aren't listed. This is the highest beside each site.

| Nearest site | ELF | Fractional position | Distance (Å) | Next nearest | Its distance (Å) |
| --- | --- | --- | --- | --- | --- |
| O1 | 0.89 | 0.500 0.900 0.486 | 0.67 | B4 | 0.79 |
| O2 | 0.89 | 0.500 0.400 0.986 | 0.66 | B2 | 0.79 |
| B3 | 0.89 | 0.536 0.525 0.057 | 0.68 | O2 | 0.77 |
| F15 | 0.87 | 0.929 0.575 0.100 | 0.56 | B3 | 1.73 |
| F7 | 0.86 | 0.929 0.075 0.600 | 0.55 | B1 | 1.70 |
| F16 | 0.86 | 0.071 0.075 0.443 | 0.56 | B4 | 1.71 |
| F8 | 0.86 | 0.071 0.575 0.943 | 0.59 | B2 | 1.70 |
| F2 | 0.86 | 0.321 0.225 0.714 | 0.57 | B1 | 1.75 |
| F10 | 0.86 | 0.321 0.725 0.214 | 0.57 | B3 | 1.73 |
| F9 | 0.86 | 0.786 0.875 0.343 | 0.56 | B4 | 1.71 |
| F6 | 0.86 | 0.571 0.275 0.471 | 0.56 | B1 | 1.71 |
| F14 | 0.86 | 0.571 0.775 0.971 | 0.57 | B3 | 1.74 |
| F1 | 0.86 | 0.786 0.375 0.843 | 0.56 | B2 | 1.72 |
| F13 | 0.86 | 0.286 0.700 0.457 | 0.53 | B4 | 1.68 |
| F5 | 0.86 | 0.357 0.175 0.886 | 0.56 | B2 | 1.71 |
| F3 | 0.85 | 0.643 0.750 0.814 | 0.56 | F14 | 2.30 |
| F11 | 0.85 | 0.679 0.225 0.300 | 0.54 | Sn3 | 2.23 |
| F4 | 0.85 | 0.179 0.750 0.643 | 0.54 | Sn2 | 2.23 |
| F12 | 0.85 | 0.179 0.125 0.200 | 0.57 | Sn4 | 2.26 |
| Sn3 | 0.78 | 0.929 0.900 0.057 | 1.48 | F14 | 2.37 |
| Sn1 | 0.77 | 0.929 0.400 0.557 | 1.49 | F6 | 2.38 |
| Sn4 | 0.73 | 0.036 0.525 0.414 | 1.42 | F13 | 2.28 |
| Sn2 | 0.72 | 0.964 0.075 0.900 | 1.42 | F1 | 2.22 |

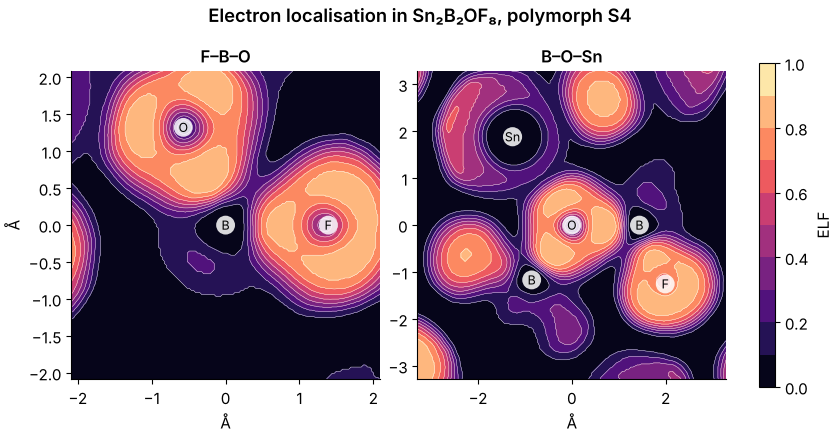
The electron localisation function of the valence electrons in planes through F–B–O and B–O–Sn. Atoms within 0.35 Å of a plane are labelled, and values inside their cores mean nothing. Any specks or ragged edges where the density is low are numerical noise.

VASP averages an electron's electrostatic energy in the smooth density over a small sphere round each nucleus. Between atoms of one element, a lower energy tends to bind the core electrons more tightly. It isn't a core level, which also feels exchange and correlation, and the true shape of the atom's own shells inside its sphere. So calculated core levels can split by more or less. These are VASP's values in eV, with the atoms in order of atomic number.

```
 average (electrostatic) potential at core
       1 -32.2584       2 -32.2069       3 -32.2555       4 -32.2305       5-122.0054
       6-121.9870       7-120.1619       8-120.3759       9-120.1023      10-120.1865
      11-120.2421      12-120.1979      13-120.4349      14-120.3635      15-120.1852
      16-120.1714      17-120.1091      18-120.3366      19-120.2113      20-120.2515
      21-120.5885      22-120.4226      23 -83.4299      24 -83.6427      25 -83.4264
      26 -83.6674
```

| Site | Energy at the core (eV) | Below the element's mean (eV) | Madelung potential of the Bader charges (V) | Of the nominal charges (V) |
| --- | --- | --- | --- | --- |
| Sn1 | -83.430 | -0.11 | -14.97 | -18.57 |
| Sn2 | -83.643 | +0.10 | -15.60 | -18.72 |
| Sn3 | -83.426 | -0.12 | -15.03 | -18.65 |
| Sn4 | -83.667 | +0.13 | -15.58 | -18.72 |
| B1 | -32.258 | +0.02 | -32.48 | -39.13 |
| B2 | -32.207 | -0.03 | -32.32 | -38.91 |
| B3 | -32.255 | +0.02 | -32.47 | -39.13 |
| B4 | -32.230 | -0.01 | -32.32 | -38.92 |
| O1 | -122.005 | +0.01 | +26.06 | +32.24 |
| O2 | -121.987 | -0.01 | +26.06 | +32.23 |
| F1 | -120.162 | -0.11 | +12.95 | +15.39 |
| F2 | -120.376 | +0.10 | +12.64 | +15.09 |
| F3 | -120.102 | -0.17 | +7.42 | +9.23 |
| F4 | -120.186 | -0.08 | +7.56 | +9.39 |
| F5 | -120.242 | -0.03 | +13.11 | +15.54 |
| F6 | -120.198 | -0.07 | +13.71 | +16.31 |
| F7 | -120.435 | +0.16 | +12.84 | +15.18 |
| F8 | -120.364 | +0.09 | +12.98 | +15.44 |
| F9 | -120.185 | -0.09 | +12.85 | +15.27 |
| F10 | -120.171 | -0.10 | +12.71 | +15.12 |
| F11 | -120.109 | -0.16 | +7.38 | +9.16 |
| F12 | -120.337 | +0.07 | +7.59 | +9.44 |
| F13 | -120.211 | -0.06 | +13.07 | +15.51 |
| F14 | -120.251 | -0.02 | +13.74 | +16.33 |
| F15 | -120.588 | +0.32 | +12.68 | +15.04 |
| F16 | -120.423 | +0.15 | +12.93 | +15.39 |

The Madelung potentials are Ewald sums over point charges at the other nuclei. A higher one binds electrons more tightly, but it leaves out the atom's own charge and the shapes of its neighbours, so it need not follow small shifts. Their energy, E = ½ Σ qV, is -12.75 eV per atom with the Bader charges and -18.64 with the nominal ones.
